# Growing a film: the amorphous limit and substrates: Ca2Hf3Se8S24, polymorph S2

The nominal charges in Ca2Hf3Se8S24 are Ca +2, Hf +4, Se +4 and S -2.

Five copies of S1, of 111 atoms each, were melted in the learned potential at 2500 K, which is superheated and no melting point, and held there for 8 ps. Each liquid was relaxed as it stood, and also cooled from 1875 to 500 K at 43 K/ps and then relaxed.

To melt it, the crystal was expanded and heated in steps. The slowest element's mean square displacement in each step, as the median of the five, and then in each held liquid over its second half:
```
1200 K  0.44 Å²
1600 K  1.13 Å²
2000 K  3.58 Å²
2500 K  10.37 Å²
in the liquids: 24.4 20.9 22.6 19.8 21.6 Å²
```

Energies in meV/atom at 0 K. Strongest Bragg peak (S1 has 0.32; above 0.5 not counted as a glass, a test that a recrystallised sample would pass here). Share of the nominal anions bonded to another one.
```
melt  quench   E - E(S1)  V/V(S1)  Bragg peak  paired anions
   1  at once     +122.3     1.00        0.12           0.78
   2  at once     +131.7     1.01        0.13           0.76
   3  at once     +146.8     1.01        0.11           0.81
   4  at once     +152.1     1.04        0.14           0.71
   5  at once     +133.6     1.08        0.11           0.78
   1  cooled       +62.2     1.03        0.12           0.78
   2  cooled      +101.0     1.10        0.09           0.81
   3  cooled       +82.5     1.03        0.12           0.75
   4  cooled       +69.4     1.02        0.14           0.72
   5  cooled       +57.6     1.07        0.10           0.69
at once: 5 glasses, lowest +122.3, mean +137.3, standard deviation 12.0
cooled: 5 glasses, lowest +57.6, mean +74.5, standard deviation 17.5
```

The samples are small and were cooled in picoseconds, so a real amorphous film would lie lower, and the limit is an upper bound. The standard deviation is between melts, and leaves out the error of the potential. Only lattices were compared, with nothing calculated of the interface or of reactions at it. Matches in large cells often arise by chance.

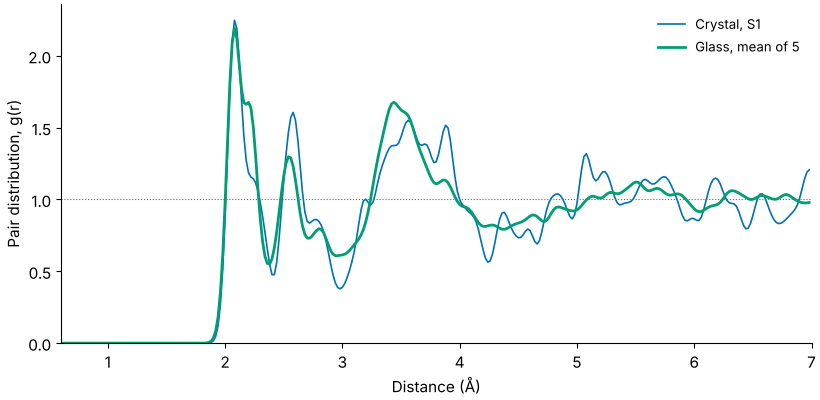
The pair distribution of all atoms in S1 and in the cooled glasses, broadened by 0.05 Å.

Each close polymorph's matches follow. Planes are indexed in the conventional cell on the first line, and a positive strain stretches the film.

```
S2: P1, a b c 8.119 8.666 14.034, angles 77.7 89.4 74.5, from DFT
substrate  face        film plane  cells, film:substrate  area (Å²)  film's strains (%)
SiC        (0 0 0 1)   (0 1 0)                      1:14      114.6  +0.80 -0.24
ZnO        (0 0 0 1)   (1 0 0)                      1:13      117.5  +0.35 -1.46
AlN        (0 0 0 1)   (0 1 0)                      1:14      116.6  +1.70 +0.65
Ge         (1 1 1)     (0 1 0)                       1:8      110.7  -0.89 -1.92
Al2O3      (0 0 0 1)   (0 1 0)                       1:6      117.2  +1.96 +0.90
GaAs       (1 1 1)     (0 1 0)                       1:8      110.6  -0.98 -2.00
substrates that match: 8 of 29, the first 6 shown
```

```
S3: P1, a b c 8.166 8.670 13.987, angles 78.0 89.9 74.6, from DFT
substrate  face        film plane  cells, film:substrate  area (Å²)  film's strains (%)
SiC        (0 0 0 1)   (0 1 0)                      1:14      114.6  +0.72 -0.42
ZnO        (0 0 0 1)   (1 0 0)                      1:13      117.5  +0.70 -1.61
AlN        (0 0 0 1)   (0 1 0)                      1:14      116.6  +1.62 +0.47
Al2O3      (0 0 0 1)   (0 1 0)                       1:6      117.2  +1.88 +0.72
Ge         (1 1 1)     (0 1 0)                       1:8      110.7  -0.97 -2.10
GaAs       (1 1 1)     (0 1 0)                       1:8      110.6  -1.05 -2.18
substrates that match: 8 of 29, the first 6 shown
```

```
S4: P1, a b c 8.204 8.686 14.922, angles 74.0 83.3 74.2, from DFT
substrates that match: 0 of 29
```

```
S6: P1, a b c 8.623 8.850 13.789, angles 72.1 85.0 69.3, from DFT
substrate  face        film plane  cells, film:substrate  area (Å²)  film's strains (%)
LiF        (0 0 1)     (0 0 1)                       1:9       71.2  +2.46 -2.66
GaP        (0 0 1)     (0 1 1)                       1:8      118.3  +0.56 -0.94
Si         (0 0 1)     (0 1 1)                       1:8      118.1  +0.48 -1.02
KCl        (0 0 1)     (1 0 0)                       1:6      116.5  +1.07 -0.78
CaF2       (0 0 1)     (0 1 1)                       1:8      117.2  +0.08 -1.42
BaF2       (0 0 1)     (1 0 0)                       1:6      114.1  +0.02 -1.81
substrates that match: 8 of 29, the first 6 shown
```

```
S1: P1, a b c 8.413 8.868 13.981, angles 73.7 87.5 71.4, from DFT
substrate  face        film plane  cells, film:substrate  area (Å²)  film's strains (%)
LiF        (0 0 1)     (0 0 1)                       1:9       71.2  +0.54 +0.15
Al2O3      (1 1 -2 0)  (0 0 1)                       1:2       71.1  +2.84 -2.22
MgF2       (1 1 0)     (1 0 0)                       1:6      118.1  +1.32 -2.01
KCl        (0 0 1)     (1 0 0)                       1:6      116.5  +0.87 -2.98
substrates that match: 4 of 29
```

```
S5: P1, a b c 8.074 8.576 14.188, angles 77.5 89.1 74.3, from DFT
substrate  face        film plane  cells, film:substrate  area (Å²)  film's strains (%)
ZnO        (0 0 0 1)   (1 0 0)                      1:13      117.5  -0.32 -0.76
SiC        (0 0 0 1)   (0 1 0)                      1:14      114.6  +1.10 -1.06
LiF        (0 0 1)     (1 0 0)                      1:15      118.6  +1.67 -1.78
AlN        (0 0 0 1)   (0 1 0)                      1:14      116.6  +2.00 -0.18
Al2O3      (0 0 0 1)   (0 1 0)                       1:6      117.2  +2.26 +0.07
Ge         (1 1 1)     (0 1 0)                       1:8      110.7  -0.60 -2.73
substrates that match: 8 of 29, the first 6 shown
```

```
S7: P1, a b c 8.069 8.588 14.207, angles 77.4 89.1 74.4, from DFT
substrate  face        film plane  cells, film:substrate  area (Å²)  film's strains (%)
ZnO        (0 0 0 1)   (1 0 0)                      1:13      117.5  -0.44 -0.88
SiC        (0 0 0 1)   (0 1 0)                      1:14      114.6  +1.14 -1.17
LiF        (0 0 1)     (1 0 0)                      1:15      118.6  +1.60 -1.95
AlN        (0 0 0 1)   (0 1 0)                      1:14      116.6  +2.04 -0.29
Al2O3      (0 0 0 1)   (0 1 0)                       1:6      117.2  +2.30 -0.03
Ge         (1 1 1)     (0 1 0)                       1:8      110.7  -0.56 -2.83
substrates that match: 8 of 29, the first 6 shown
```

```
S8: P1, a b c 8.285 8.816 14.099, angles 103.8 90.2 105.9, from DFT
substrate  face        film plane  cells, film:substrate  area (Å²)  film's strains (%)
AlN        (0 0 0 1)   (0 1 0)                      1:14      116.6  +0.83 -0.97
Al2O3      (0 0 0 1)   (0 1 0)                       1:6      117.2  +1.08 -0.72
LiF        (0 0 1)     (0 1 0)                      1:15      118.6  +1.85 -0.28
SiC        (0 0 0 1)   (0 1 0)                      1:14      114.6  -0.06 -1.85
MgF2       (1 1 0)     (1 0 0)                       1:6      118.1  +0.85 -2.94
substrates that match: 5 of 29
```

```
S22: P1, a b c 8.174 8.745 14.910, angles 73.0 84.4 75.0, from DFT
substrates that match: 0 of 29
```

Those substrates' conventional cells, in Å, as relaxed in r²SCAN+rVV10:
```
SiC      P6_3mc    3.074 3.074 10.063
ZnO      P6_3mc    3.231 3.231 5.201
AlN      P6_3mc    3.101 3.101 4.969
Ge       Fd-3m     5.654 5.654 5.654
Al2O3    R-3c      4.750 4.750 12.962
GaAs     F-43m     5.649 5.649 5.649
LiF      Fm-3m     3.977 3.977 3.977
GaP      F-43m     5.439 5.439 5.439
Si       Fd-3m     5.434 5.434 5.434
KCl      Fm-3m     6.230 6.230 6.230
CaF2     Fm-3m     5.413 5.413 5.413
BaF2     Fm-3m     6.166 6.166 6.166
MgF2     P4_2/mnm  4.595 4.595 3.030
```
